# Bound pairs of defects: K2CrPdO5, polymorph S43

The nominal charges in K2CrPdO5 are K +1, Cr +6, Pd +2 and O -2.

Defects of opposite charge attract, and two antisites that undo each other can sit side by side. So the cheapest neutral exchanges or pairs of vacancies were put in one cell and relaxed, the first on its chosen site and the second on the nearest site of its kind. A vacancy near its own interstitial wasn't tried. Such a pair may heal, but where it doesn't it can be much cheaper than the two apart. Such a cell is neutral, but its dipole still meets its images. That is taken away as for two point charges, of the size that the two have when apart, in the static permittivity, and half of it joins the error bar, taken at their nominal charges if those are larger.

The supercell of 72 atoms, the settings of VASP's r²SCAN+rVV10, the formation energy and the crystal's chemical potentials are those of the native point defects. There the perfect cell's energy was −745.3147 eV, and HSE06's band edges gave E_v = 0.553 eV and a gap of 1.93 eV.

## The K-on-Pd antisite with the Pd-on-K antisite

The two sites are 3.39 Å apart in the perfect crystal. VASP printed this energy after each step of the relaxation, in eV, and then these last iterations.

```
   1 F= -.73496994E+03 E0= -.73496568E+03  d E =-.852214E-02
   1 F= -.73851135E+03 E0= -.73850222E+03  d E =-.738511E+03
   2 F= -.73960627E+03 E0= -.73959233E+03  d E =-.739606E+03
   3 F= -.74048043E+03 E0= -.74047376E+03  d E =-.740480E+03
   4 F= -.74102182E+03 E0= -.74102182E+03  d E =-.741022E+03
   5 F= -.74131163E+03 E0= -.74131163E+03  d E =-.741312E+03
   6 F= -.74131395E+03 E0= -.74131395E+03  d E =-.741314E+03
   7 F= -.74121663E+03 E0= -.74121663E+03  d E =-.741217E+03
   8 F= -.74166054E+03 E0= -.74166054E+03  d E =-.741661E+03
   9 F= -.74173969E+03 E0= -.74173969E+03  d E =-.741740E+03
  10 F= -.74170889E+03 E0= -.74170889E+03  d E =-.741709E+03
  11 F= -.74198235E+03 E0= -.74198235E+03  d E =-.741982E+03
  12 F= -.74222695E+03 E0= -.74222695E+03  d E =-.742227E+03
  13 F= -.74244303E+03 E0= -.74244303E+03  d E =-.742443E+03
  14 F= -.74232338E+03 E0= -.74232338E+03  d E =-.742323E+03
  15 F= -.74249699E+03 E0= -.74249699E+03  d E =-.742497E+03
  16 F= -.74252708E+03 E0= -.74252708E+03  d E =-.742527E+03
  17 F= -.74253851E+03 E0= -.74253851E+03  d E =-.742539E+03
  18 F= -.74259295E+03 E0= -.74259295E+03  d E =-.742593E+03
  19 F= -.74252089E+03 E0= -.74252089E+03  d E =-.742521E+03
  20 F= -.74270078E+03 E0= -.74270078E+03  d E =-.742701E+03
  21 F= -.74269634E+03 E0= -.74269634E+03  d E =-.742696E+03
  22 F= -.74267048E+03 E0= -.74267048E+03  d E =-.742670E+03
  23 F= -.74276711E+03 E0= -.74276711E+03  d E =-.742767E+03
  24 F= -.74270545E+03 E0= -.74270545E+03  d E =-.742705E+03
  25 F= -.74279373E+03 E0= -.74279373E+03  d E =-.742794E+03
  26 F= -.74275668E+03 E0= -.74275668E+03  d E =-.742757E+03
  27 F= -.74280379E+03 E0= -.74280379E+03  d E =-.742804E+03
  28 F= -.74279720E+03 E0= -.74279720E+03  d E =-.742797E+03
  29 F= -.74281038E+03 E0= -.74281038E+03  d E =-.742810E+03
  30 F= -.74280506E+03 E0= -.74280506E+03  d E =-.742805E+03
  31 F= -.74281679E+03 E0= -.74281679E+03  d E =-.742817E+03
  32 F= -.74281134E+03 E0= -.74281134E+03  d E =-.742811E+03
  33 F= -.74281918E+03 E0= -.74281918E+03  d E =-.742819E+03
  34 F= -.74280987E+03 E0= -.74280987E+03  d E =-.742810E+03
  35 F= -.74282206E+03 E0= -.74282206E+03  d E =-.742822E+03
  36 F= -.74281432E+03 E0= -.74281432E+03  d E =-.742814E+03
  37 F= -.74282307E+03 E0= -.74282307E+03  d E =-.742823E+03
  38 F= -.74281992E+03 E0= -.74281992E+03  d E =-.742820E+03
  39 F= -.74282378E+03 E0= -.74282378E+03  d E =-.742824E+03
   1 F= -.74282246E+03 E0= -.74282246E+03  d E =-.308016E-21

       N       E                     dE             d eps       ncg     rms          rms(c)
...
DAV:   4    -0.742827239000E+03    0.22429E-01   -0.12588E-01   984   0.184E+00    0.772E-01
DAV:   5    -0.742823817688E+03    0.34213E-02   -0.72587E-02   944   0.107E+00    0.432E-01
DAV:   6    -0.742823235315E+03    0.58237E-03   -0.20619E-02   984   0.517E-01    0.315E-01
DAV:   7    -0.742822527429E+03    0.70789E-03   -0.64064E-03   904   0.311E-01    0.154E-01
DAV:   8    -0.742822501732E+03    0.25697E-04   -0.19913E-03   768   0.166E-01    0.119E-01
DAV:   9    -0.742822461175E+03    0.40557E-04   -0.75016E-04   496   0.144E-01
   1 F= -.74282246E+03 E0= -.74282246E+03  d E =-.308016E-21

  free  energy   TOTEN  =      -742.82246118 eV
  energy  without entropy=     -742.82246118  energy(sigma->0) =     -742.82246118
```

With the other k-point the same atoms gave this.

```
   1 F= -.74279229E+03 E0= -.74279229E+03  d E =-.134386E-15
```

Among the native defects, the two relaxed states gave these values.

| State | E_defect − E_perfect (eV) | Far atoms' constant (V) | E_corr (eV) | E_f against the pure elements, at E_F = 0 (eV) |
|---|---|---|---|---|
| K-on-Pd antisite at 0 | 16.250 | 0.000 | 0.000 | −0.72 |
| Pd-on-K antisite at 0 | −13.125 | 0.000 | 0.000 | 3.85 |

The pair's cell lies −742.8225 − (−745.3147) = 2.492 eV from the perfect one, and its largest force ended at 0.111 eV/Å. The relaxation and the second sampling of k took 40 min of wall time on 16 CPU cores. Far apart the two are cheapest at charges 0 and 0, where they cost (16.250) + (0.000) + (−13.125) + (0.000) = 3.125 eV, counting each one's difference and its correction. Their binding energy is 3.125 − (2.492) = 0.63 ± 0.05 eV, where a positive value means that they attract. The error bar covers the k-points, the corrections and the three relaxations, and leaves out strain between images and the functional. An exchange adds and removes nothing, so the pair costs 2.49 eV under any conditions.

At the undoped crystal's Fermi level at 600 K a lone defect can take another charge. In their lowest charges there, the two cost 2.48 eV when O-rich and 3.12 eV when O-poor, so against those the neutral pair is bound by −0.01 and 0.63 eV. A charged pair wasn't tried, and could bind more.

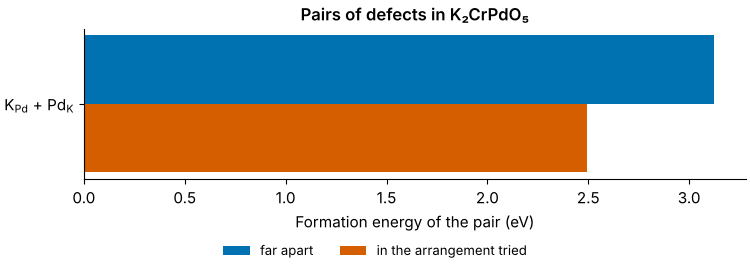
Each neutral pair's formation energy with its two defects far apart, and with the second on the nearest site of its kind to the first one's chosen site, which needn't be the closest pair in the crystal. The difference is their binding energy. A subscript is the site.

One arrangement of each pair was tried: the first defect on its chosen site, and the second on the nearest to that, which needn't be its own best. Another may bind more strongly.
